# Inelastic neutron scattering: Zn3BP3O12, polymorph S1

The nominal charges in Zn3BP3O12 are Zn +2, B +3, P +5 and O -2.

The phonons here are calculated in the learned interatomic potential that was used for the structure search.

A neutron that creates a phonon loses that phonon's energy, so the scattering at each momentum transfer Q maps the spectrum. For one mode of angular frequency ω and eigenvector e, the strength is |Σ b·exp(−Q·U·Q/2)·(Q·e)/√m|²·(n + 1)·ħ/(2ω). Σ runs over the primitive cell's N atoms, b is the natural element's coherent scattering length in pymatgen's table, U the atom's mean square displacement, m its mass and n the mode's occupation. The dynamical matrix is taken at Q with the atoms' positions in its phases, so e already holds the phase factor through which the atoms interfere. S(Q, E) is the sum of the strengths in an energy bin, averaged over the directions of Q, and divided by N and by the bin's width. Modes under 0.1 THz are left out.

## Polymorph S1

The phonons are the learned potential's, from a supercell of 3382 atoms. In each of 40 shells of Q, 0.25 1/Å thick, 100 vectors were drawn at random. The table gives S(Q, E) in thousandths of fm² per meV and atom, averaged over ranges of Q in 1/Å. Empty rows are skipped. Below the optical modes the scattering comes from few of the vectors, and is the least sure. Warming fills the low modes, but its thermal factor also weakens every one-phonon line, so the warm spectrum can lie under the cold one at high energies.

| Energy (meV) | 20 K, Q 0 to 2 | 20 K, Q 2 to 4 | 20 K, Q 4 to 6 | 20 K, Q 6 to 8 | 20 K, Q 8 to 10 | 300 K, Q 2 to 10 |
| --- | --- | --- | --- | --- | --- | --- |
| 0.0 to 2.6 | 0.2 | 2.0 | 9.3 | 10.3 | 51.0 | 124.7 |
| 2.6 to 5.2 | 0.8 | 6.5 | 24.0 | 36.6 | 58.8 | 128.1 |
| 5.2 to 7.8 | 2.1 | 20.9 | 68.2 | 107.5 | 163.4 | 260.7 |
| 7.8 to 10.4 | 2.4 | 25.3 | 73.1 | 126.8 | 194.4 | 231.4 |
| 10.4 to 13.0 | 1.8 | 20.7 | 56.4 | 100.6 | 152.6 | 151.2 |
| 13.0 to 15.6 | 2.2 | 22.0 | 61.5 | 105.2 | 154.0 | 131.0 |
| 15.6 to 18.2 | 2.0 | 20.3 | 54.9 | 92.7 | 139.0 | 104.1 |
| 18.2 to 20.8 | 1.9 | 17.8 | 50.3 | 78.9 | 119.6 | 81.3 |
| 20.8 to 23.4 | 1.9 | 15.7 | 42.9 | 69.1 | 106.7 | 66.6 |
| 23.4 to 26.0 | 1.6 | 12.6 | 35.2 | 53.9 | 89.9 | 51.4 |
| 26.0 to 28.6 | 1.8 | 11.9 | 33.2 | 50.8 | 81.2 | 45.3 |
| 28.6 to 31.2 | 1.4 | 9.7 | 27.7 | 43.6 | 70.6 | 36.9 |
| 31.2 to 33.8 | 1.6 | 11.5 | 30.5 | 49.4 | 79.5 | 39.5 |
| 33.8 to 36.5 | 0.4 | 2.4 | 7.2 | 8.4 | 16.2 | 7.8 |
| 36.5 to 39.1 | 1.4 | 8.6 | 24.0 | 39.3 | 61.0 | 29.2 |
| 39.1 to 41.7 | 1.1 | 7.1 | 20.3 | 32.3 | 52.1 | 23.8 |
| 41.7 to 44.3 | 1.1 | 6.0 | 17.9 | 27.1 | 44.1 | 20.2 |
| 44.3 to 46.9 | 0.5 | 3.0 | 9.6 | 13.4 | 24.7 | 10.9 |
| 46.9 to 49.5 | 0.7 | 4.7 | 13.2 | 21.0 | 35.1 | 15.3 |
| 49.5 to 52.1 | 0.7 | 3.8 | 11.3 | 16.9 | 27.8 | 12.1 |
| 52.1 to 54.7 | 0.6 | 3.7 | 12.1 | 18.7 | 30.2 | 12.9 |
| 54.7 to 57.3 | 0.8 | 4.4 | 12.8 | 20.7 | 33.3 | 13.6 |
| 57.3 to 59.9 | 0.9 | 5.4 | 16.7 | 27.0 | 44.7 | 17.7 |
| 59.9 to 62.5 | 1.0 | 5.6 | 18.1 | 29.1 | 45.8 | 18.5 |
| 62.5 to 65.1 | 0.9 | 4.4 | 14.6 | 23.9 | 39.0 | 15.7 |
| 65.1 to 67.7 | 0.3 | 2.0 | 7.3 | 9.8 | 18.2 | 7.2 |
| 67.7 to 70.3 | 0.2 | 1.5 | 5.5 | 8.6 | 15.8 | 5.9 |
| 70.3 to 72.9 | 0.6 | 3.1 | 10.5 | 16.5 | 28.0 | 11.1 |
| 72.9 to 75.5 | 0.4 | 2.1 | 8.2 | 13.2 | 22.0 | 8.5 |
| 75.5 to 78.1 | 0.4 | 2.4 | 9.8 | 14.1 | 24.8 | 9.8 |
| 78.1 to 80.7 | 0.4 | 2.2 | 8.3 | 12.6 | 21.4 | 8.4 |
| 80.7 to 83.3 | 0.7 | 3.4 | 13.5 | 21.3 | 35.7 | 14.0 |
| 83.3 to 85.9 | 0.2 | 0.9 | 3.1 | 5.1 | 8.8 | 3.3 |
| 85.9 to 88.5 | 0.5 | 2.1 | 6.8 | 12.7 | 17.8 | 7.6 |
| 104.2 to 106.8 | 0.2 | 1.0 | 2.2 | 3.9 | 6.2 | 2.6 |
| 106.8 to 109.4 | 0.3 | 2.0 | 4.4 | 9.5 | 13.2 | 5.7 |
| 112.0 to 114.6 | 0.4 | 2.6 | 4.7 | 11.3 | 13.7 | 6.3 |
| 114.6 to 117.2 | 0.4 | 1.3 | 4.6 | 8.3 | 12.6 | 5.1 |
| 117.2 to 119.8 | 0.1 | 0.6 | 1.7 | 3.1 | 4.6 | 1.9 |
| 119.8 to 122.4 | 0.2 | 0.9 | 2.5 | 5.0 | 6.3 | 2.8 |
| 122.4 to 125.0 | 0.2 | 1.1 | 2.5 | 5.8 | 8.1 | 3.3 |
| 125.0 to 127.6 | 0.5 | 3.6 | 6.6 | 16.2 | 19.7 | 8.9 |
| 127.6 to 130.2 | 0.3 | 2.5 | 3.9 | 10.2 | 12.1 | 5.5 |
| 130.2 to 132.8 | 0.2 | 1.7 | 2.3 | 6.2 | 7.7 | 3.5 |
| 132.8 to 135.4 | 0.2 | 1.5 | 2.2 | 6.2 | 7.5 | 3.3 |
| 135.4 to 138.0 | 0.3 | 1.9 | 3.5 | 8.6 | 10.8 | 4.6 |
| 138.0 to 140.6 | 0.5 | 3.1 | 5.1 | 12.6 | 15.8 | 6.8 |
| 140.6 to 143.2 | 0.2 | 1.6 | 2.2 | 6.6 | 7.1 | 3.3 |
| 143.2 to 145.8 | 0.3 | 2.2 | 3.6 | 9.5 | 11.6 | 5.1 |
| 145.8 to 148.4 | 0.1 | 1.7 | 2.2 | 6.6 | 7.9 | 3.5 |
| 148.4 to 151.0 | 0.0 | 0.5 | 0.8 | 2.2 | 2.5 | 1.1 |
| 151.0 to 153.6 | 0.0 | 0.6 | 0.8 | 2.1 | 2.4 | 1.0 |
| 153.6 to 156.2 | 0.1 | 1.3 | 1.9 | 5.1 | 5.6 | 2.4 |
| 156.2 to 158.8 | 0.1 | 1.0 | 1.4 | 3.6 | 4.0 | 1.7 |
| 158.8 to 161.4 | 0.1 | 1.0 | 1.3 | 3.6 | 4.5 | 1.8 |
| 161.4 to 164.0 | 0.0 | 0.1 | 0.1 | 0.2 | 0.2 | 0.1 |

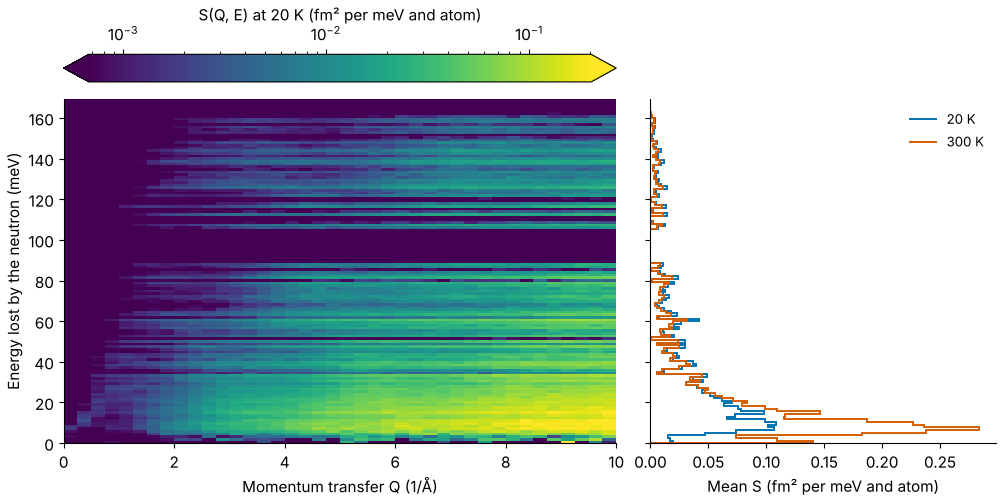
The coherent one-phonon scattering by a powder of S1 at 20 K (left, on a logarithmic scale), and its mean over Q from 2 to 10 1/Å at two temperatures (right). The speckle comes from sampling 100 vectors in each shell of Q.

These are the peaks of the mean spectrum at 20 K. A peak is a bin, 1.30 meV wide, that stands over three combined standard errors above the dip between it and any higher one. The search starts after the first bin that lies wholly above 0.1 THz, and at most the ten highest are listed.

| Energy (meV) | THz | S (fm² per meV and atom) | Standard error of S over ten batches of directions |
| --- | --- | --- | --- |
| 9.8 | 2.36 | 0.1087 | ±0.0026 |
| 15.0 | 3.62 | 0.0980 | ±0.0019 |
| 20.2 | 4.88 | 0.0700 | ±0.0009 |
| 30.6 | 7.40 | 0.0450 | ±0.0008 |
| 33.2 | 8.03 | 0.0485 | ±0.0009 |
| 38.4 | 9.29 | 0.0394 | ±0.0006 |
| 47.5 | 11.49 | 0.0302 | ±0.0003 |
| 50.1 | 12.12 | 0.0295 | ±0.0004 |
| 56.6 | 13.69 | 0.0246 | ±0.0005 |
| 60.5 | 14.64 | 0.0423 | ±0.0005 |

## Limits

As a test, six supercells were drawn from the harmonic phonons' own distribution of displacements, with zero-point motion. This is the rms force that the harmonic constants miss in them, as a share of the whole, at the first of 100, 300 and 600 K where it passes 40%. The test's supercell is smaller than the phonons', and has harmonic constants of its own. A large share need not shift an element's mean frequency much.

| T (K) | All atoms of S1 | B | O | P | Zn |
| --- | --- | --- | --- | --- | --- |
| 600 | 30% | 26% | 32% | 26% | 44% |

The bars cover the sampling alone. Incoherent scattering, absorption, scattering by several phonons and the modes' widths are left out, as is which Q and E an instrument can reach. With the force constants interpolated between the supercell's own wave vectors, S1 has imaginary modes down to 0.33i THz, which are left out of any sum that meets them. At q = (−2/31, −2/31, −3/31) in the conventional cell's reciprocal axes, interpolation gives 0.33i THz, and a supercell that holds that wave vector gives 0.51 THz. So that mode is an artefact of the interpolation. False softness tends to overstate the atoms' thermal motion, and makes other values that hang on the lowest modes less sure. For Zn in S1 44% of the rms force isn't harmonic at 600 K, so that element's motion is rough from there. No separate long-range electric term is added to the phonons, so the splitting of longitudinal from transverse optical modes is missing at Γ and rough near it. Neutrons are strongly absorbed by natural B, and that absorption is left out.
